# The statistical mechanics of Ti6Sn2PbBr36

The nominal charges in Ti6Sn2PbBr36 are Ti +4, Sn +4, Pb +4 and Br -1. This works out the orderings within each of its polymorphs, which polymorph is lowest at each temperature, and whether it would split into other compounds. These energies come from a learned interatomic potential, not from DFT, and are for static structures at zero pressure. Heights are in meV per atom above the lowest state that the search found. A structure is given by its space group, its conventional cell in Å and degrees, and one atom of each site, with its Wyckoff position and fractional coordinates. Wave vectors and meshes refer to the primitive cell that was calculated, which isn't always the one printed. An atom's neighbours are those within 1.2 times the distance of its nearest, with each distance scaled by the two atoms' covalent radii, and any within the sum of those radii.

## Exchanges

The energy in eV to exchange two atoms and relax, from the cheapest to the dearest exchange tried:
In S1, in a cell of 45 atoms: Ti with Sn, 0.00; Ti with Pb, 0.01; Sn with Pb, 0.00.
In S27, in a cell of 45 atoms: Ti with Sn, 0.00 to 0.01; Ti with Pb, 0.01 to 0.02; Sn with Pb, 0.00.
In S178, in a cell of 45 atoms: Ti with Sn, 0.00 to 0.02; Ti with Pb, 0.00 to 0.03; Sn with Pb, 0.00.
In S2053, in a cell of 45 atoms: Ti with Sn, -0.01 to 1.11; Ti with Pb, 0.60 to 2.35; Sn with Pb, 0.09 to 0.11.

## Framework F1

Framework F1 was taken from state S1. In its cell of 45 atoms, Ti, Sn and Pb share sites, which gives 252 arrangements. With the shared sites taken as alike it has space group I222, and 12 symmetry operations map the cell on itself. Symmetry leaves 26 distinct ones, and all were relaxed.

The lowest ordering of F1:
I222; a 10.981, b 16.604, c 16.684, α 90.0, β 90.0, γ 90.0
Ti 8k 0.000 0.667 0.333
Ti 4g 0.500 0.167 0.500
Sn 4i 0.000 0.000 0.167
Pb 2c 0.000 0.000 0.500
Br 8k 0.375 0.248 0.422
Br 8k 0.125 0.748 0.411
Br 8k 0.371 0.585 0.416
Br 8k 0.380 0.913 0.418
Br 8k 0.125 0.253 0.255
Br 8k 0.381 0.087 0.249
Br 8k 0.134 0.088 0.414
Br 8k 0.871 0.915 0.749
Br 8k 0.120 0.413 0.416
Ti has 4 Br at 2.32 Å; Sn has 4 Br at 2.44 Å; Pb has 4 Br at 2.52 Å.
Volume 33.80 Å³/atom. Energy 0.0 meV/atom.

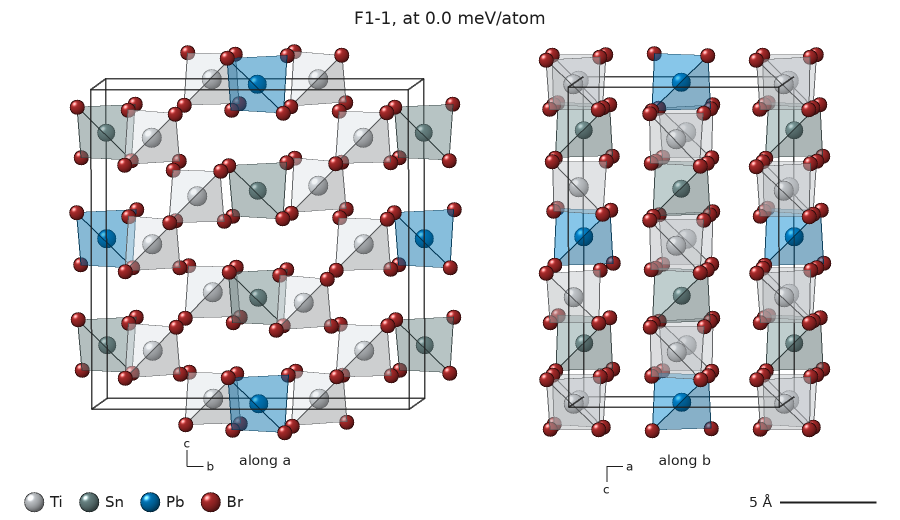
F1-1, at 0.0 meV/atom, seen along a (left) and along b (right), with its conventional cell outlined. Polyhedra are drawn round Ti, Sn and Pb.

The special quasirandom structure of F1, relaxed:
P1; a 10.997, b 12.970, c 12.971, α 79.4, β 65.1, γ 65.1
Ti 0.667 0.000 0.666
Ti 0.999 0.668 0.333
Ti 0.167 0.834 0.832
Ti 0.334 0.334 0.999
Ti 0.333 0.999 0.334
Ti 0.500 0.501 0.499
Sn 0.833 0.168 0.166
Sn 0.999 0.335 0.667
Pb 0.668 0.667 0.998
Br 0.954 0.671 0.173
Br 0.712 0.160 0.664
Br 0.965 0.994 0.831
Br 0.535 0.840 0.338
Br 0.958 0.333 0.497
Br 0.887 0.496 0.004
Br 0.133 0.335 0.161
Br 0.701 0.504 0.339
Br 0.125 0.673 0.832
Br 0.878 0.167 0.335
Br 0.131 0.996 0.493
Br 0.869 0.839 0.664
Br 0.290 0.336 0.840
Br 0.046 0.827 0.331
Br 0.298 0.661 0.499
Br 0.711 0.842 0.001
Br 0.295 0.998 0.172
Br 0.042 0.504 0.668
Br 0.466 0.001 0.828
Br 0.046 0.167 0.998
Br 0.459 0.340 0.500
Br 0.208 0.833 0.993
Br 0.447 0.664 0.170
Br 0.200 0.506 0.332
Br 0.620 0.003 0.507
Br 0.378 0.494 0.997
Br 0.621 0.336 0.166
Br 0.213 0.169 0.670
Br 0.623 0.666 0.823
Br 0.372 0.161 0.336
Br 0.797 0.670 0.494
Br 0.368 0.835 0.672
Br 0.788 0.999 0.168
Br 0.541 0.501 0.661
Br 0.787 0.330 0.833
Br 0.535 0.172 0.998
Ti has 4 Br at 2.31–2.32 Å; Sn has 4 Br at 2.43–2.44 Å; Pb has 4 Br at 2.52 Å.
Volume 33.82 Å³/atom. Energy +0.3 meV/atom.

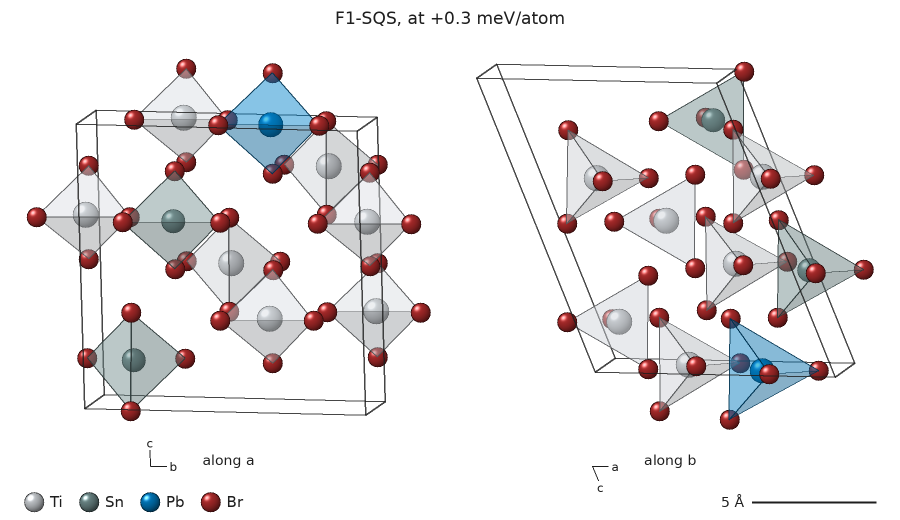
F1-SQS, at +0.3 meV/atom, seen along a (left) and along b (right), with its conventional cell outlined. Polyhedra are drawn round Ti, Sn and Pb.

## Framework F2

Framework F2 was taken from state S27. In its cell of 45 atoms, Ti, Sn and Pb share sites, which gives 252 arrangements. With the shared sites taken as alike it has space group I-42m, and 72 symmetry operations map the cell on itself. Symmetry leaves 6 distinct ones, and all were relaxed.

The lowest ordering of F2:
I222; a 10.924, b 16.710, c 16.752, α 90.0, β 90.0, γ 90.0
Ti 4i 0.000 0.000 0.833
Ti 8k 0.501 0.833 0.333
Sn 4h 0.000 0.333 0.500
Pb 2c 0.000 0.000 0.500
Br 8k 0.136 0.914 0.414
Br 8k 0.870 0.250 0.584
Br 8k 0.877 0.080 0.753
Br 8k 0.625 0.246 0.746
Br 8k 0.122 0.920 0.088
Br 8k 0.621 0.247 0.412
Br 8k 0.869 0.584 0.583
Br 8k 0.378 0.913 0.253
Br 8k 0.378 0.086 0.413
Ti has 4 Br at 2.32 Å; Sn has 4 Br at 2.43 Å; Pb has 4 Br at 2.52 Å.
Volume 33.98 Å³/atom. Energy +1.1 meV/atom.

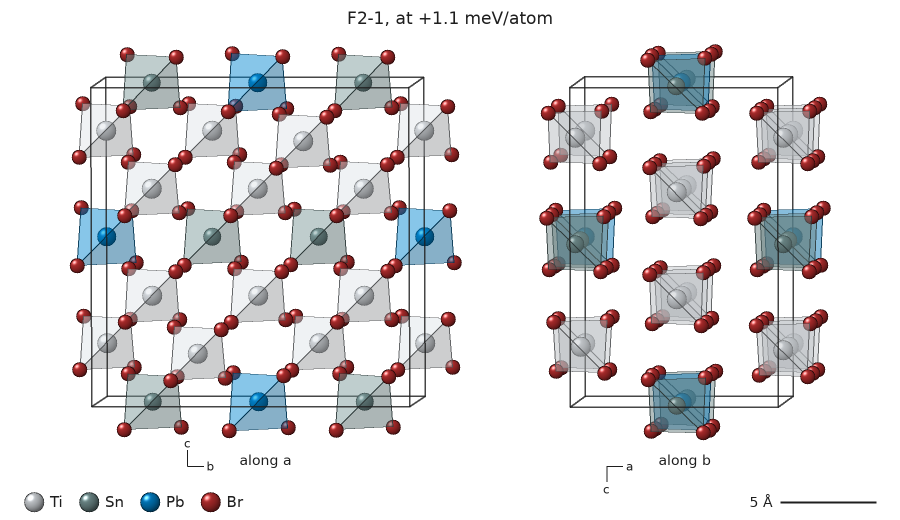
F2-1, at +1.1 meV/atom, seen along a (left) and along b (right), with its conventional cell outlined. Polyhedra are drawn round Ti, Sn and Pb.

The special quasirandom structure of F2, relaxed:
P1; a 10.921, b 13.031, c 13.038, α 79.9, β 65.2, γ 65.2
Ti 0.831 0.168 0.167
Ti 0.500 0.501 0.501
Ti 0.168 0.833 0.834
Ti 0.833 0.502 0.834
Ti 0.833 0.833 0.501
Ti 0.167 0.500 0.167
Sn 0.499 0.835 0.167
Sn 0.166 0.167 0.499
Pb 0.499 0.167 0.834
Br 0.297 0.501 0.660
Br 0.713 0.669 0.167
Br 0.874 0.328 0.168
Br 0.124 0.500 0.007
Br 0.966 0.832 0.994
Br 0.380 0.000 0.499
Br 0.544 0.660 0.501
Br 0.791 0.833 0.341
Br 0.628 0.169 0.327
Br 0.035 0.342 0.834
Br 0.209 0.993 0.833
Br 0.451 0.167 0.662
Br 0.285 0.834 0.333
Br 0.720 0.995 0.834
Br 0.878 0.661 0.834
Br 0.124 0.832 0.675
Br 0.953 0.167 0.667
Br 0.370 0.341 0.167
Br 0.546 0.002 0.167
Br 0.789 0.169 0.007
Br 0.630 0.502 0.993
Br 0.036 0.674 0.501
Br 0.213 0.334 0.499
Br 0.456 0.501 0.341
Br 0.276 0.168 0.005
Br 0.702 0.341 0.500
Br 0.875 0.993 0.501
Br 0.117 0.168 0.333
Br 0.964 0.500 0.326
Br 0.371 0.674 0.833
Br 0.548 0.339 0.834
Br 0.789 0.503 0.674
Br 0.630 0.833 0.660
Br 0.033 0.008 0.168
Br 0.210 0.660 0.167
Br 0.452 0.834 0.000
Ti has 4 Br at 2.31–2.32 Å; Sn has 4 Br at 2.43–2.44 Å; Pb has 4 Br at 2.52 Å.
Volume 34.00 Å³/atom. Energy +1.2 meV/atom.

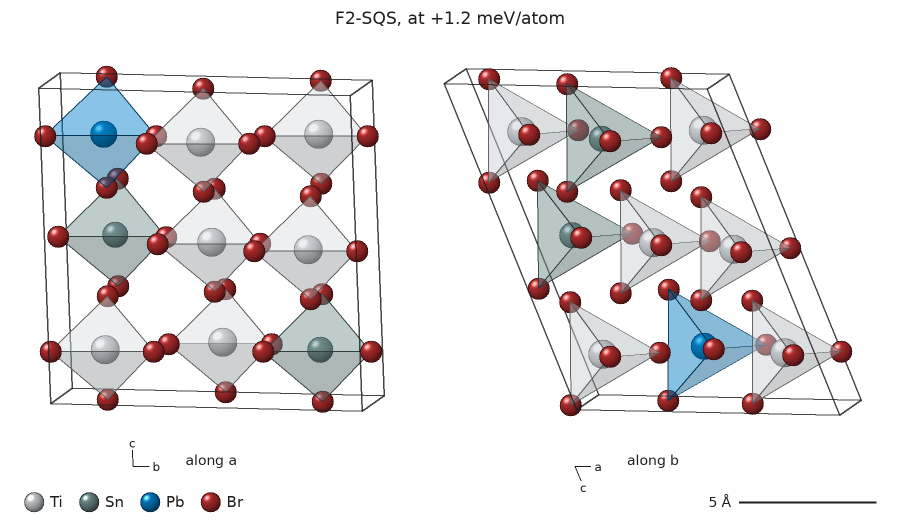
F2-SQS, at +1.2 meV/atom, seen along a (left) and along b (right), with its conventional cell outlined. Polyhedra are drawn round Ti, Sn and Pb.

## Framework F3

Framework F3 was taken from state S178. In its cell of 45 atoms, Ti, Sn and Pb share sites, which gives 252 arrangements. With the shared sites taken as alike it has space group Cm, and 3 symmetry operations map the cell on itself. Symmetry leaves 84 distinct ones, and all were relaxed.

The lowest ordering of F3:
P1; a 10.355, b 11.329, c 13.825, α 76.0, β 77.8, γ 89.5
Ti 0.680 0.388 0.681
Ti 0.756 0.978 0.424
Ti 0.163 0.234 0.497
Ti 0.421 0.311 0.090
Ti 0.090 0.644 0.756
Ti 0.498 0.902 0.828
Sn 0.347 0.721 0.350
Sn 0.831 0.568 0.161
Pb 0.015 0.054 0.014
Br 0.192 0.086 0.406
Br 0.784 0.830 0.333
Br 0.533 0.002 0.481
Br 0.854 0.919 0.563
Br 0.368 0.309 0.503
Br 0.187 0.828 0.653
Br 0.452 0.654 0.494
Br 0.047 0.149 0.662
Br 0.777 0.572 0.579
Br 0.704 0.244 0.585
Br 0.772 0.082 0.074
Br 0.381 0.059 0.751
Br 0.861 0.411 0.066
Br 0.450 0.164 0.998
Br 0.198 0.334 0.147
Br 0.519 0.253 0.229
Br 0.046 0.646 0.167
Br 0.854 0.161 0.321
Br 0.123 0.986 0.164
Br 0.711 0.479 0.335
Br 0.447 0.915 0.242
Br 0.371 0.571 0.248
Br 0.456 0.410 0.739
Br 0.047 0.391 0.420
Br 0.526 0.752 0.738
Br 0.117 0.497 0.664
Br 0.867 0.667 0.813
Br 0.190 0.586 0.894
Br 0.703 0.978 0.832
Br 0.518 0.495 0.987
Br 0.780 0.324 0.818
Br 0.382 0.819 0.994
Br 0.119 0.253 0.900
Br 0.040 0.899 0.909
Br 0.112 0.746 0.410
Br 0.707 0.734 0.083
Ti has 4 Br at 2.31–2.32 Å; Sn has 4 Br at 2.43–2.44 Å; Pb has 4 Br at 2.51–2.52 Å.
Volume 34.15 Å³/atom. Energy +2.0 meV/atom.

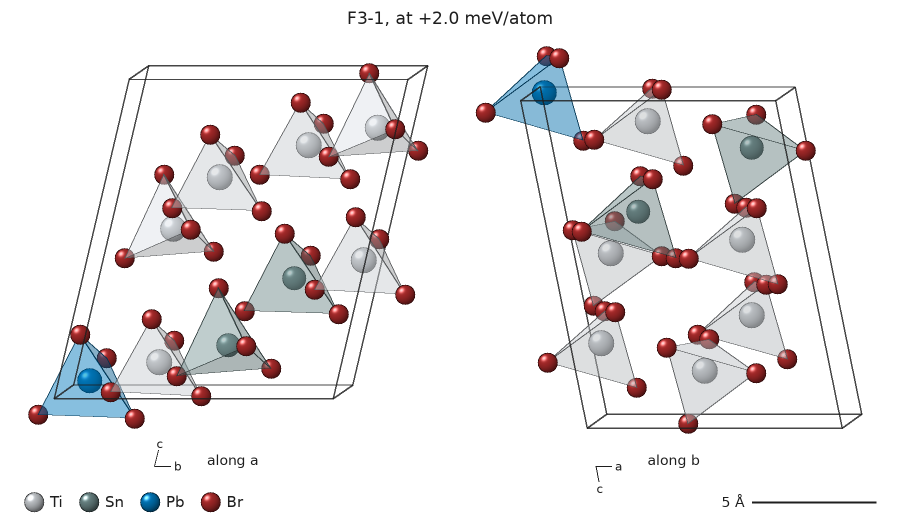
F3-1, at +2.0 meV/atom, seen along a (left) and along b (right), with its conventional cell outlined. Polyhedra are drawn round Ti, Sn and Pb.

The special quasirandom structure of F3, relaxed:
P1; a 10.357, b 11.329, c 13.822, α 76.0, β 77.8, γ 89.5
Ti 0.757 0.978 0.422
Ti 0.164 0.236 0.495
Ti 0.346 0.721 0.347
Ti 0.422 0.311 0.091
Ti 0.830 0.568 0.164
Ti 0.088 0.645 0.756
Sn 0.013 0.054 0.017
Sn 0.497 0.901 0.828
Pb 0.681 0.387 0.681
Br 0.193 0.086 0.405
Br 0.784 0.830 0.330
Br 0.533 0.001 0.480
Br 0.857 0.919 0.560
Br 0.369 0.311 0.499
Br 0.185 0.828 0.654
Br 0.446 0.658 0.484
Br 0.048 0.152 0.660
Br 0.785 0.587 0.567
Br 0.706 0.232 0.576
Br 0.778 0.079 0.076
Br 0.374 0.067 0.749
Br 0.859 0.420 0.072
Br 0.450 0.163 0.999
Br 0.199 0.335 0.148
Br 0.520 0.252 0.230
Br 0.035 0.643 0.169
Br 0.853 0.162 0.319
Br 0.119 0.987 0.161
Br 0.713 0.482 0.328
Br 0.444 0.905 0.245
Br 0.371 0.577 0.251
Br 0.438 0.415 0.741
Br 0.048 0.392 0.418
Br 0.527 0.744 0.733
Br 0.117 0.497 0.664
Br 0.865 0.667 0.813
Br 0.186 0.586 0.896
Br 0.712 0.980 0.833
Br 0.520 0.494 0.988
Br 0.789 0.320 0.830
Br 0.377 0.812 0.002
Br 0.113 0.248 0.909
Br 0.037 0.904 0.915
Br 0.122 0.744 0.405
Br 0.713 0.725 0.087
Ti has 4 Br at 2.31–2.32 Å; Sn has 4 Br at 2.43–2.44 Å; Pb has 4 Br at 2.51–2.52 Å.
Volume 34.15 Å³/atom. Energy +2.0 meV/atom.

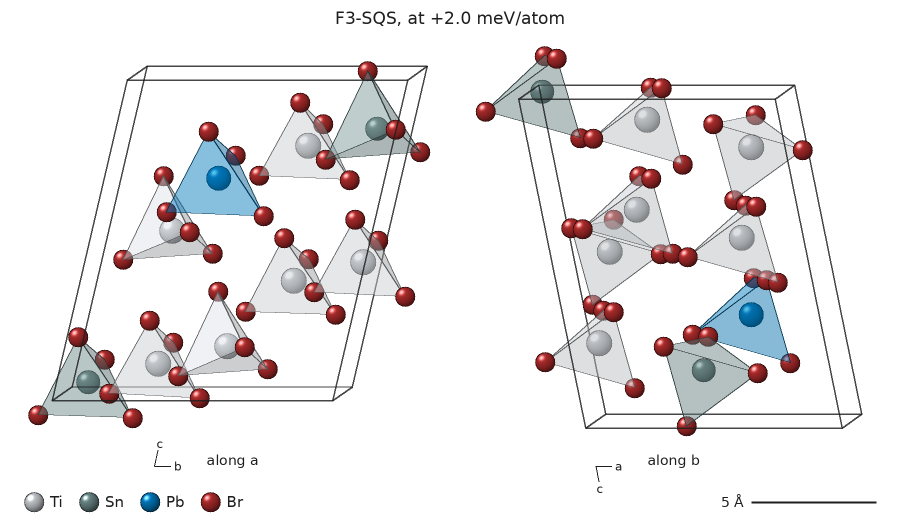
F3-SQS, at +2.0 meV/atom, seen along a (left) and along b (right), with its conventional cell outlined. Polyhedra are drawn round Ti, Sn and Pb.

## Framework F4

Framework F4 was taken from state S2053. In its cell of 45 atoms, Sn and Pb share sites, which gives 3 arrangements. With the shared sites taken as alike it has space group P1, and 1 symmetry operations map the cell on itself. Symmetry leaves 3 distinct ones, and all were relaxed.

The lowest ordering of F4:
P1; a 6.352, b 11.194, c 22.072, α 101.7, β 95.9, γ 95.3
Ti 0.412 0.545 0.405
Ti 0.085 0.405 0.099
Ti 0.737 0.908 0.187
Ti 0.667 0.757 0.574
Ti 0.261 0.510 0.847
Ti 0.642 0.042 0.850
Sn 0.579 0.803 0.998
Sn 0.504 0.493 0.683
Pb 0.693 0.812 0.349
Br 0.896 0.743 0.218
Br 0.079 0.441 0.363
Br 0.264 0.359 0.592
Br 0.819 0.074 0.768
Br 0.965 0.212 0.041
Br 0.931 0.930 0.100
Br 0.436 0.774 0.109
Br 0.092 0.374 0.899
Br 0.778 0.687 0.460
Br 0.280 0.758 0.382
Br 0.323 0.918 0.814
Br 0.574 0.371 0.423
Br 0.798 0.567 0.592
Br 0.413 0.009 0.012
Br 0.166 0.138 0.431
Br 0.494 0.238 0.251
Br 0.630 0.573 0.874
Br 0.308 0.616 0.511
Br 0.453 0.434 0.106
Br 0.447 0.913 0.258
Br 0.990 0.417 0.199
Br 0.880 0.047 0.468
Br 0.576 0.226 0.909
Br 0.947 0.072 0.258
Br 0.577 0.551 0.305
Br 0.334 0.336 0.765
Br 0.078 0.597 0.769
Br 0.490 0.117 0.152
Br 0.869 0.941 0.908
Br 0.939 0.554 0.053
Br 0.482 0.786 0.663
Br 0.495 0.927 0.531
Br 0.645 0.136 0.613
Br 0.182 0.691 0.930
Br 0.985 0.884 0.610
Br 0.806 0.322 0.683
Ti has 4 to 6 Br at 2.30–2.72 Å; Sn has 3 or 4 Br at 2.52–3.03 Å (uncounted ones from 3.04); Pb has 6 Br at 2.84–3.35 Å; Br–Br contacts of 2.31–2.68 Å.
Volume 33.74 Å³/atom. Energy +93.7 meV/atom.

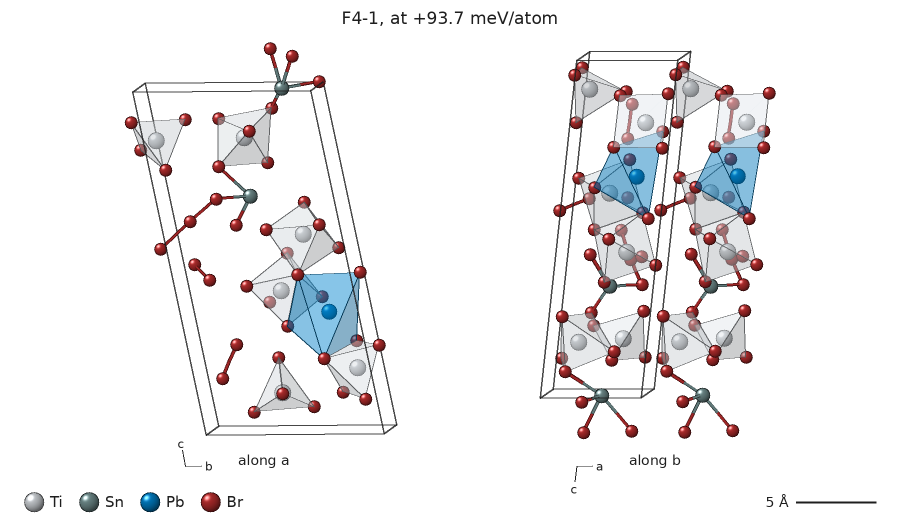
F4-1, at +93.7 meV/atom, seen along a (left) and along b (right), with its conventional cell outlined. Polyhedra are drawn round Ti and Pb.

The special quasirandom structure of F4, relaxed:
P1; a 6.487, b 10.861, c 21.843, α 100.7, β 91.2, γ 99.5
Ti 0.979 0.871 0.403
Ti 0.892 0.750 0.075
Ti 0.357 0.364 0.190
Ti 0.994 0.764 0.572
Ti 0.574 0.322 0.845
Ti 0.321 0.765 0.831
Sn 0.318 0.167 0.004
Sn 0.235 0.096 0.691
Pb 0.636 0.543 0.357
Br 0.255 0.560 0.204
Br 0.214 0.950 0.335
Br 0.445 0.167 0.605
Br 0.082 0.622 0.763
Br 0.925 0.857 0.992
Br 0.078 0.214 0.131
Br 0.545 0.364 0.089
Br 0.800 0.505 0.893
Br 0.718 0.751 0.480
Br 0.072 0.637 0.365
Br 0.643 0.796 0.788
Br 0.855 0.065 0.441
Br 0.882 0.975 0.611
Br 0.485 0.006 0.053
Br 0.346 0.261 0.453
Br 0.706 0.127 0.296
Br 0.231 0.313 0.882
Br 0.232 0.890 0.492
Br 0.542 0.706 0.094
Br 0.733 0.435 0.234
Br 0.061 0.871 0.166
Br 0.675 0.382 0.474
Br 0.359 0.693 0.923
Br 0.262 0.310 0.289
Br 0.669 0.788 0.324
Br 0.496 0.404 0.755
Br 0.695 0.141 0.779
Br 0.579 0.087 0.193
Br 0.190 0.956 0.852
Br 0.010 0.558 0.049
Br 0.297 0.826 0.646
Br 0.130 0.577 0.518
Br 0.078 0.407 0.611
Br 0.671 0.205 0.936
Br 0.747 0.652 0.626
Br 0.959 0.295 0.687
Ti has 4 to 6 Br at 2.30–2.75 Å; Sn has 2 or 3 Br at 2.51–2.83 Å; Pb has 6 Br at 2.83–3.38 Å; Br–Br contacts of 2.30–2.32 Å.
Volume 33.10 Å³/atom. Energy +90.9 meV/atom.

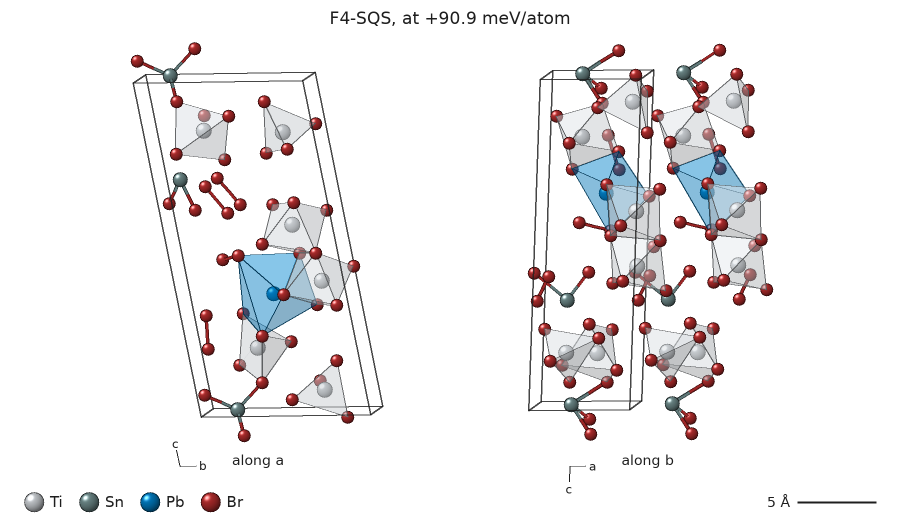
F4-SQS, at +90.9 meV/atom, seen along a (left) and along b (right), with its conventional cell outlined. Polyhedra are drawn round Ti and Pb.

## Competing phases

104 phases of these elements were relaxed in the same potential. They are known or predicted structures, some with an element swapped. The lowest mixture of them with the composition Ti6Sn2PbBr36, by shares of the atoms, with formation energies in eV per atom:
0.2222 of SnBr4 (P21/c), -0.7753
0.0667 of PbBr2 (Pnma), -0.9184
0.0444 of Br2 (Cmce), 0.0000
0.6667 of TiBr4 (C2/c), -1.2563
The mixture's formation energy is -1.0711 and that of the lowest state of Ti6Sn2PbBr36 is -1.0526 eV per atom, so the crystal lies 18.4 meV/atom above the mixture at 0 K, without zero-point energy. At 0 K in this potential, Ti6Sn2PbBr36 is unstable against decomposition into SnBr4, PbBr2, Br2 and TiBr4. A competing phase that the list lacks would raise that height.

Other phases, with the space group that each started in, its formation energy in eV per atom and its height in meV per atom above that mixture's plane:
SnBr4 (Pa-3) -0.775, 0
PbBr2 (C2/c) -0.914, +5
PbBr2 (P63/m) -0.913, +5
TiBr4 (Pa-3) -1.249, +8
TiBr4 (P21/c) -1.249, +8
SnBr4 (P-43m) -0.762, +14
PbBr2 (R-3m) -0.881, +38
PbBr3 (C2/m) -0.636, +52
Br2 (Fddd) 0.056, +56
Sn2Br13 (P-1) -0.443, +74
PbBr4 (P-1) -0.467, +84
SnPb5Br12 (C2/m) -0.857, +124
SnPb3Br8 (R-3m) -0.858, +154
TiBr3 (P63/mcm) -1.398, +173
TiBr3 (P-1) -1.388, +183
TiBr3 (R-3) -1.386, +185
TiBr3 (P-31c) -1.386, +185
SnPb2Br6 (R-3m) -0.850, +193
Sn3Pb5Br16 (Cm) -0.837, +221
Br2 (Immm) 0.234, +234
SnBr3 (C2/m) -0.711, +258
SnPbBr4 (C2/m) -0.834, +271
Sn5Pb3Br16 (Cm) -0.818, +334
Sn2PbBr6 (R-3m) -0.820, +348
Sn3PbBr8 (R-3m) -0.814, +385
Sn5PbBr12 (C2/m) -0.799, +431
SnBr2 (Pnma) -0.846, +446
SnBr2 (P63/m) -0.842, +450
SnBr2 (C2/c) -0.838, +454
SnBr2 (C2/m) -0.832, +460
Ti7Br16 (Pnnm) -1.363, +548
Br2 (Pm-3m) 0.758, +758
TiBr2 (Pmn21) -1.314, +780
TiBr2 (P-3m1) -1.311, +783
TiBr2 (R-3) -1.232, +862
Ti2Br3 (C2/m) -1.127, +1386
TiBr (R-3m) -0.962, +2178
TiBr (C2/m) -0.962, +2178
Pb (Fm-3m) 0.000, +2755
Pb (P63/mmc) 0.005, +2760
Pb (P63/mmc) 0.009, +2764
SnPb8 (I4/mmm) 0.018, +2898
SnPb7 (Fm-3m) 0.021, +2917
Sn2Pb13 (P-1) 0.021, +2926
SnPb5 (Cmmm) 0.027, +2970
SnPb4 (R-3m) 0.027, +3007
Sn (Fd-3m) 0.000, +3876
TiPb2 (I4/mcm) -0.054, +3877
Sn (I41/amd) 0.037, +3913
Sn (Pm-3n) 0.063, +3939
Sn (I4/mmm) 0.085, +3962
Ti2Pb3 (Cmce) -0.104, +4062
TiSn2 (Fddd) -0.286, +4392
TiSn2 (Fddd) -0.269, +4409
TiSn2 (P6222) -0.265, +4413
Ti2Sn3 (Cmce) -0.365, +4473
Ti6Pb5 (P63/mmc) -0.150, +4529
Ti6Pb5 (Immm) -0.138, +4541
Ti24Pb19 (P2/m) -0.140, +4583
Ti6Pb5 (Ibam) -0.094, +4584
Ti5SnPb3 (P63/mcm) -0.184, +4655
Ti6Sn5 (P63/mmc) -0.439, +4749
Ti6Sn5 (Ibam) -0.422, +4766
Ti6Sn5 (Immm) -0.416, +4772
Ti24Sn19 (P2/m) -0.426, +4793
Ti5Sn4 (P63/mcm) -0.419, +4793
Ti5Sn4 (Pnma) -0.387, +4825
Ti5Pb3 (P63/mcm) -0.124, +4835
Ti5Sn4 (P41212) -0.366, +4846
Ti10Sn7 (P-31m) -0.426, +4865
Ti20Sn13 (P2/m) -0.426, +4908
Ti5Sn3 (P63/mcm) -0.428, +4952
Ti2Pb (Pnma) -0.149, +4957
Ti2Pb (I4/mmm) -0.141, +4965
Ti2Pb (P63/mmc) -0.112, +4994
Ti7Sn4 (R-3m) -0.370, +5037
Ti2Sn (Pnma) -0.407, +5073
Ti2Sn (P63/mmc) -0.392, +5088
Ti5Pb2 (C2/m) -0.122, +5152
Ti5Sn2 (C2/m) -0.343, +5251
Ti3Pb (Cmcm) -0.136, +5264
Ti3Pb (Cmcm) -0.128, +5272
Ti3Pb (P63/mmc) -0.127, +5273
Ti3Pb (I4/mmm) -0.116, +5284
Ti6SnPb (P-6m2) -0.236, +5304
Ti3Sn (Cmcm) -0.349, +5331
Ti3Sn (P63/mmc) -0.348, +5333
Ti3Sn (Pmmn) -0.340, +5340
Ti3Sn (Pm-3n) -0.329, +5351
Ti4Pb (I4/m) -0.105, +5471
Ti13Pb3 (Pmm2) -0.079, +5542
Ti4Sn (Imma) -0.221, +5580
Ti13Sn3 (Pmm2) -0.243, +5588
Ti5Pb (Cmmm) -0.083, +5610
Ti5Sn (Cmmm) -0.211, +5669
Ti8Pb (I4/mmm) -0.043, +5846
Ti8Sn (I4/mmm) -0.125, +5889
Ti (P63/mmc) 0.000, +6282
Ti (P6/mmm) 0.010, +6291
Ti (Fm-3m) 0.069, +6350

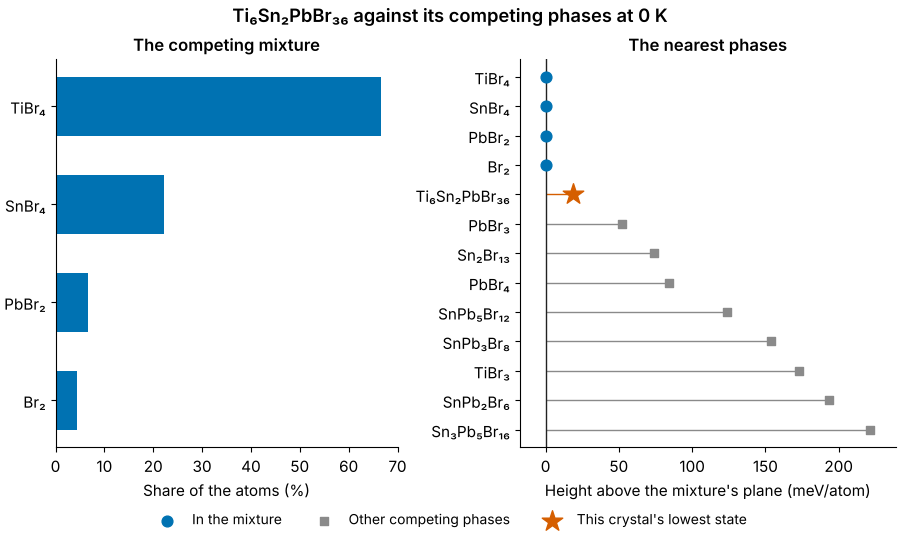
At 0 K the lowest state of Ti6Sn2PbBr36 lies 18.4 meV/atom above the lowest mixture of the competing phases that were tried, which by shares of the atoms is 67% TiBr4, 22% SnBr4, 6.7% PbBr2 and 4.4% Br2. On the right, the lowest form of each nearby phase is set against a plane through the mixture's energies.

## The polymorphs against temperature

A polymorph is one ordered structure, or one framework with all its orderings, and states of nearly the same structure count as one. Its free energy is its static energy, with the free energy of its own orderings if it has any, plus harmonic vibrations, which for a framework are interpolated between those of up to three orderings. The symmetry copies of a framework's lowest ordering don't count as entropy in it, though some may remain where its symmetry wasn't found. Polymorphs don't mix: at each temperature the crystal takes the one of lowest free energy. The harmonic estimate flatters floppy frameworks, above all when hot, and knows nothing of melting. Orderings are worked out for only a few frameworks at most, so any other polymorph has no entropy of mixing, and its free energy is an upper bound.

The polymorphs in order of free energy at 300 K, with the space group (at a tolerance of its own, so it can differ from the other tables') and the volume in Å³/atom of the lowest state, and the energy in meV per atom above the products: static, and then the free energy at 100, 300, 600 and 900 K:
F1, I222, 33.80: +18.4; +14.7, +12.3, +72.2, +159.8 (orderings of one framework)
F3, P1, 34.15: +20.4; +16.2, +12.6, +70.8, +156.5 (orderings of one framework)
F2, I222, 33.98: +19.5; +15.6, +12.8, +72.3, +159.3 (orderings of one framework)
S276, P1, 34.11: +23.6; +20.5, +19.7, +82.0, +171.9 (its lowest state is S272)
S293, Cm, 34.64: +25.8; +22.1, +20.2, +80.2, +167.0
S277, Cm, 34.15: +23.8; +20.9, +20.7, +83.9, +174.8
S271, Fmm2, 33.92: +23.5; +21.0, +21.5, +85.7, +177.5 (its lowest state is S270)
S292, P1, 35.57: +25.8; +22.6, +21.9, +84.4, +174.5 (vibrations borrowed from the most alike state)
S294, P1, 33.92: +25.7; +22.7, +22.0, +84.5, +174.4 (its lowest state is S290; vibrations borrowed from the most alike state)
S295, P1, 33.92: +25.8; +22.7, +22.0, +84.6, +174.7 (vibrations borrowed from the most alike state)
S291, P1, 33.92: +25.7; +22.7, +22.1, +84.9, +175.2 (vibrations borrowed from the most alike state)
S383, P3, 35.84: +30.9; +26.8, +24.1, +83.5, +170.6 (vibrations borrowed from the most alike state)

Would Ti6Sn2PbBr36 split into other compounds? At each temperature in K, its lowest polymorph, that polymorph's free energy in meV per atom above the products', so that it splits where this is positive, and the reaction:
0 (static): S1, +18.4; Ti6Sn2PbBr36 → 2 SnBr4 + PbBr2 + 2 Br (as solid Br2) + 6 TiBr4
100: F1, +14.7; Ti6Sn2PbBr36 → 2 SnBr4 + PbBr2 + 2 Br (as solid Br2) + 6 TiBr4
200: F1, +12.3; Ti6Sn2PbBr36 → 2 SnBr4 + PbBr2 + 2 Br (as solid Br2) + 6 TiBr4
300: F1, +12.3; Ti6Sn2PbBr36 → 2 SnBr4 + PbBr2 + 6 TiBr4 + Br2 (gas)
450: F3, +26.1; Ti6Sn2PbBr36 → PbBr2 + 2 SnBr4 (gas) + Br2 (gas) + 6 TiBr4 (gas)
600: F3, +70.8; Ti6Sn2PbBr36 → PbBr2 + 2 SnBr4 (gas) + Br2 (gas) + 6 TiBr4 (gas)
750: F3, +114.1; Ti6Sn2PbBr36 → PbBr2 + 2 SnBr4 (gas) + Br2 (gas) + 6 TiBr4 (gas)
900: F3, +156.5; Ti6Sn2PbBr36 → PbBr2 + 2 SnBr4 (gas) + Br2 (gas) + 6 TiBr4 (gas)

In this potential, at 100 and 200 K Ti6Sn2PbBr36 is unstable, and would split into Br2, PbBr2, SnBr4 and TiBr4; at 300 K it is unstable, and would split into PbBr2, SnBr4, TiBr4 and Br2 gas; at 450, 600, 750 and 900 K it is unstable, and would split into PbBr2, Br2 gas, SnBr4 gas and TiBr4 gas. The products are the lowest mixture of the competing phases at each temperature, as ordered harmonic solids or ideal gases at 1 bar. There are no liquids, so a temperature at which a gas appears is rough. They form no solid solutions, which flatters a hot crystal. Nothing here says how fast it would split. Among the products at 0 K, TiBr4 came from a known structure with an element swapped. PbBr2 and TiBr4 had over 1% of imaginary modes in a small supercell, which were counted as real, so the products' free energy is rough.

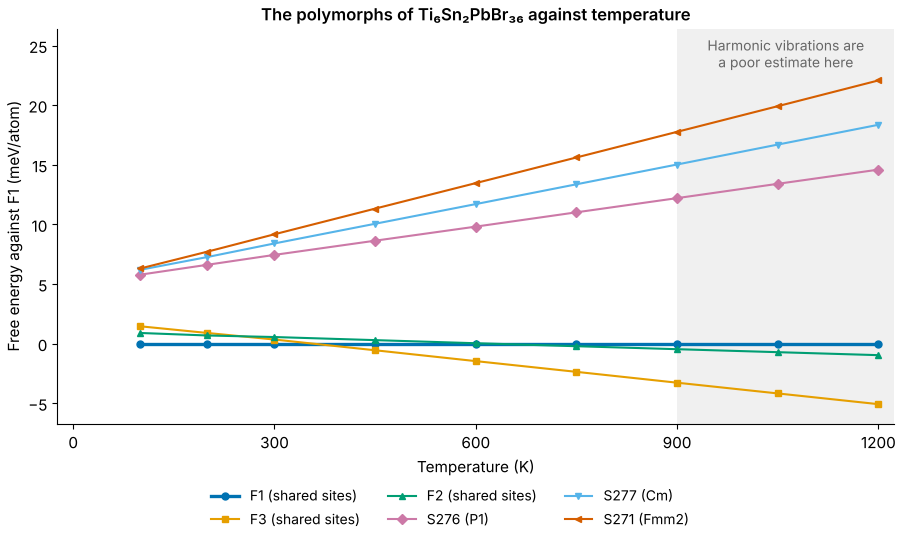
The free energies of the 6 polymorphs that come nearest to the lowest at some temperature up to 900 K, each with harmonic vibrations and any orderings of its own. The lowest is F1 from 100 to 300 K and F3 from 450 to 900 K. The next is F3 at 300 K, 0.3 meV/atom higher, and F2 at 900 K, 2.8 meV/atom higher.

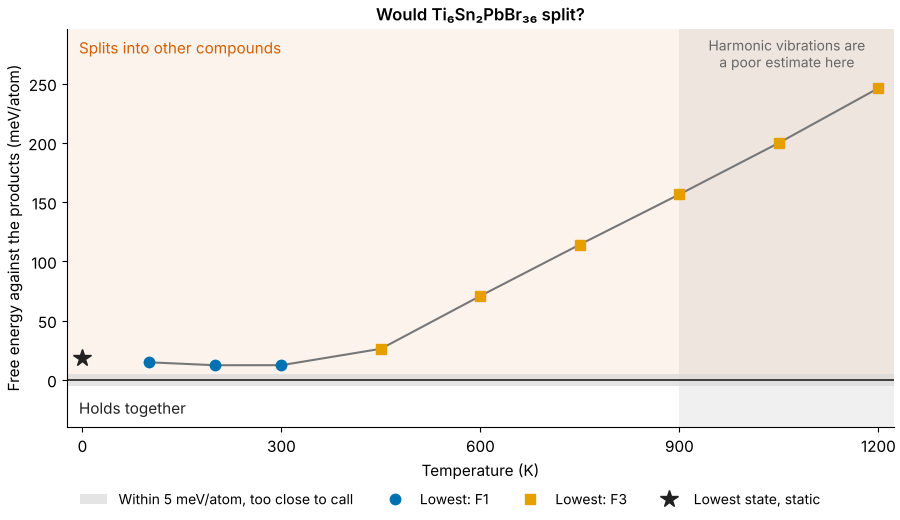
The free energy of the lowest polymorph against the lowest products at each temperature, in the learned potential with harmonic vibrations on both sides. It lies at +12.3 meV/atom at 300 K and +156.5 at 900 K. The products are PbBr2, SnBr4, TiBr4 and Br2 gas at 300 K, and PbBr2, Br2 gas, SnBr4 gas and TiBr4 gas at 900 K. By 1200 K they are Br2 gas, PbBr2 gas, SnBr4 gas and TiBr4 gas. They form no solid solutions, and nothing is allowed to melt.
